# Isotope shifts of the vibrations: Li2Pb3XeO9, polymorph S74

The nominal charges in Li2Pb3XeO9 are Li +1, Pb +4, Xe +4 and O -2.

The modes are from r²SCAN+rVV10, in our DFT code. The log of the vibrations tells of the spins. The mode at 9 cm⁻¹ (A) can't be told from zero, as the noise in the force constants is worth up to 11 cm⁻¹ there. Such modes are left out below.

Changing an isotope changes the masses and leaves the force constants alone, so the shifts show which atoms each line belongs to. The dynamical matrix was built again from the force constants that were calculated for the vibrations at Γ, with each of the elements below in turn given another mass, and modes were paired by the overlap of their eigenvectors. A star marks a pair whose squared overlap is under 0.7, where the new mass mixes neighbouring modes and the shift means little. The masses are physical constants.

| Element | Usual mass (amu) | Substituted mass (amu) |
| --- | --- | --- |
| Li | 6.940 | 6.015 |
| O | 15.999 | 17.999 |

| cm⁻¹ | Symmetry | Li's share (%), and shift with ⁶Li (cm⁻¹) | O's share (%), and shift with ¹⁸O (cm⁻¹) |
| --- | --- | --- | --- |
| 13.0 | A | 0, 0.00 | 19, -0.14 |
| 17.7 | A | 0, 0.00 | 12, -0.14 |
| 18.6 | A | 0, 0.00 | 3, -0.03 |
| 19.3 | A | 0, 0.00 | 12, -0.15 |
| 24.1 | A | 0, 0.00 | 14, -0.13 |
| 24.6 | A | 0, 0.00 | 52, -0.93 |
| 25.9 | A | 0, 0.00 | 51, -0.67 |
| 28.8 | A | 1, 0.01 | 10, -0.18 |
| 30.3 | A | 0, 0.01 | 30, -0.56 |
| 32.4 | A | 0, 0.00 | 35, -0.69 |
| 34.7 | A | 1, 0.01 | 38, -0.80 |
| 35.4 | A | 0, 0.00 | 16, -0.36 |
| 36.8 | A | 0, 0.01 | 23, -0.49 |
| 40.1 | A | 0, 0.01 | 32, -0.79 |
| 40.8 | A | 0, 0.01 | 21, -0.53 |
| 41.6 | A | 1, 0.01 | 10, -0.21 |
| 41.9 | A | 0, 0.01 | 39, -0.99 |
| 44.9 | A | 1, 0.02 | 45, -1.21 |
| 47.4 | A | 1, 0.03 | 21, -0.51* |
| 48.3 | A | 0, 0.01 | 48, -1.60* |
| 49.5 | A | 0, 0.02 | 39, -1.21 |
| 50.1 | A | 1, 0.03 | 27, -0.42* |
| 51.0 | A | 0, 0.01 | 60, -1.71* |
| 52.1 | A | 0, 0.01 | 82, -2.53 |
| 53.5 | A | 0, 0.01 | 48, -1.64 |
| 56.1 | A | 1, 0.04 | 17, -0.60 |
| 57.2 | A | 0, 0.01 | 57, -2.09* |
| 57.7 | A | 1, 0.02 | 51, -1.70* |
| 59.8 | A | 1, 0.03 | 45, -1.02* |
| 60.1 | A | 1, 0.03 | 51, -2.45* |
| 61.9 | A | 1, 0.03 | 52, -1.45 |
| 64.6 | A | 1, 0.02 | 80, -3.10 |
| 65.3 | A | 0, 0.01 | 89, -3.20 |
| 66.2 | A | 1, 0.06 | 45, -1.60 |
| 67.6 | A | 1, 0.05 | 21, -0.71* |
| 70.9 | A | 0, 0.00 | 92, -3.62 |
| 71.4 | A | 1, 0.03 | 26, -1.54 |
| 76.2 | A | 0, 0.01 | 84, -3.53 |
| 77.0 | A | 0, 0.02 | 46, -2.84* |
| 77.3 | A | 1, 0.05 | 29, -0.53* |
| 80.3 | A | 1, 0.03 | 75, -4.03 |
| 81.8 | A | 0, 0.03 | 62, -2.58 |
| 84.3 | A | 1, 0.04 | 56, -3.22 |
| 86.8 | A | 0, 0.02 | 73, -3.51* |
| 87.0 | A | 1, 0.03 | 70, -3.64 |
| 88.7 | A | 0, 0.02 | 44, -0.66* |
| 89.4 | A | 1, 0.03 | 42, -3.31* |
| 90.4 | A | 0, 0.01 | 85, -5.12 |
| 92.0 | A | 1, 0.04 | 58, -2.86* |
| 94.1 | A | 1, 0.06 | 27, -1.14 |
| 95.1 | A | 0, 0.01 | 89, -4.90 |
| 96.8 | A | 1, 0.04 | 63, -2.71 |
| 99.2 | A | 1, 0.04 | 53, -4.03 |
| 102.6 | A | 1, 0.05 | 63, -3.12 |
| 105.0 | A | 2, 0.12 | 38, -3.63* |
| 108.2 | A | 0, 0.03 | 74, -3.42* |
| 109.4 | A | 0, 0.02 | 82, -5.67 |
| 110.8 | A | 1, 0.09 | 55, -4.08* |
| 113.2 | A | 1, 0.07 | 59, -2.27* |
| 114.1 | A | 2, 0.17 | 21, -1.27 |
| 117.9 | A | 2, 0.14 | 13, -0.89 |
| 121.6 | A | 1, 0.11 | 16, -1.43 |
| 122.3 | A | 3, 0.21 | 16, -1.36 |
| 128.9 | A | 1, 0.04 | 79, -6.75* |
| 130.1 | A | 1, 0.12 | 50, -2.34* |
| 132.5 | A | 2, 0.19 | 51, -5.82* |
| 135.8 | A | 1, 0.05 | 85, -5.32* |
| 140.4 | A | 3, 0.25 | 24, -2.33 |
| 142.9 | A | 3, 0.26 | 25, -2.65* |
| 149.1 | A | 0, 0.02 | 96, -7.38* |
| 152.7 | A | 6, 0.61 | 51, -4.48 |
| 159.7 | A | 1, 0.15 | 43, -3.52* |
| 164.7 | A | 1, 0.14 | 93, -9.19* |
| 170.0 | A | 10, 0.99 | 70, -6.80 |
| 173.7 | A | 8, 0.89 | 41, -4.11* |
| 174.7 | A | 8, 0.94 | 57, -6.83* |
| 180.1 | A | 8, 1.07 | 60, -5.57 |
| 183.6 | A | 4, 0.48 | 12, -1.47 |
| 190.6 | A | 6, 0.68 | 35, -3.95 |
| 197.2 | A | 15, 1.75 | 74, -8.26 |
| 202.5 | A | 10, 1.02 | 64, -7.68* |
| 204.4 | A | 15, 2.23 | 71, -7.85* |
| 210.4 | A | 7, 0.71 | 83, -9.99 |
| 212.4 | A | 22, 3.34 | 66, -8.07 |
| 217.6 | A | 26, 3.96 | 63, -7.89 |
| 235.5 | A | 20, 2.89 | 70, -9.69 |
| 245.2 | A | 12, 1.88 | 80, -11.35 |
| 247.8 | A | 15, 2.34 | 79, -11.50 |
| 257.1 | A | 25, 3.72 | 67, -10.38 |
| 265.0 | A | 14, 2.30 | 78, -12.35 |
| 270.5 | A | 18, 2.33 | 76, -12.51 |
| 279.4 | A | 29, 4.53* | 63, -11.13* |
| 283.2 | A | 16, 3.14* | 76, -12.46* |
| 284.2 | A | 28, 4.93* | 66, -11.15* |
| 289.4 | A | 61, 14.94* | 35, -4.98 |
| 298.9 | A | 25, 3.65* | 68, -12.35 |
| 303.1 | A | 34, 6.23 | 60, -11.49 |
| 305.1 | A | 25, 5.73 | 70, -11.90 |
| 312.4 | A | 17, 3.46 | 78, -14.25 |
| 312.8 | A | 28, 6.45 | 67, -11.73 |
| 318.0 | A | 36, 7.65* | 61, -12.03* |
| 321.4 | A | 21, 3.27* | 74, -14.54* |
| 324.0 | A | 24, 3.48* | 73, -14.87* |
| 325.5 | A | 28, 7.87* | 67, -11.40* |
| 331.8 | A | 30, 6.24* | 65, -12.97* |
| 333.1 | A | 21, 4.21* | 76, -15.12* |
| 336.9 | A | 19, 4.91* | 77, -14.83* |
| 340.2 | A | 13, 4.18* | 84, -15.72* |
| 344.5 | A | 13, 3.35 | 84, -16.42 |
| 346.2 | A | 21, 4.04 | 76, -15.86 |
| 350.1 | A | 36, 6.66* | 57, -13.63* |
| 352.1 | A | 25, 6.52* | 72, -14.11* |
| 356.5 | A | 27, 8.50 | 69, -12.93 |
| 362.5 | A | 15, 5.06 | 81, -16.26 |
| 366.8 | A | 16, 4.34 | 81, -17.01 |
| 372.0 | A | 41, 9.59* | 56, -12.67* |
| 372.4 | A | 42, 11.31* | 55, -11.62* |
| 376.2 | A | 18, 2.84* | 77, -18.81* |
| 377.5 | A | 32, 8.38* | 66, -14.42* |
| 384.5 | A | 38, 8.47* | 60, -14.63 |
| 387.8 | A | 50, 16.24* | 47, -8.59* |
| 388.9 | A | 34, 9.18* | 63, -14.50* |
| 398.2 | A | 45, 12.07 | 52, -12.47 |
| 399.5 | A | 34, 9.69* | 62, -14.55 |
| 407.8 | A | 28, 7.74 | 70, -16.70 |
| 409.9 | A | 46, 15.02* | 51, -11.24 |
| 415.7 | A | 34, 7.19* | 62, -17.03* |
| 416.6 | A | 41, 15.42* | 55, -10.94* |
| 418.6 | A | 26, 8.02 | 71, -17.19 |
| 422.6 | A | 27, 7.05* | 70, -18.03* |
| 424.3 | A | 22, 8.54* | 75, -17.20* |
| 427.8 | A | 29, 8.69 | 68, -16.87 |
| 437.0 | A | 16, 6.02 | 81, -19.69 |
| 439.6 | A | 20, 6.92 | 76, -18.93 |
| 442.0 | A | 27, 9.08 | 71, -17.72 |
| 448.5 | A | 16, 4.75* | 81, -21.19 |
| 452.4 | A | 18, 5.98 | 78, -20.38 |
| 456.3 | A | 18, 7.29* | 79, -19.67* |
| 456.6 | A | 15, 5.19* | 82, -21.44* |
| 461.8 | A | 17, 5.41 | 80, -21.34 |
| 466.2 | A | 20, 7.02 | 78, -20.82 |
| 466.9 | A | 19, 6.46 | 80, -20.96 |
| 469.2 | A | 24, 7.91 | 72, -19.77 |
| 475.5 | A | 20, 9.14 | 78, -19.89 |
| 480.6 | A | 35, 13.09* | 63, -17.58* |
| 481.4 | A | 36, 10.53* | 62, -17.49* |
| 490.3 | A | 22, 9.55 | 76, -20.24 |
| 499.2 | A | 20, 6.08 | 76, -22.86 |
| 503.8 | A | 22, 9.12* | 76, -20.92* |
| 505.6 | A | 19, 6.42 | 79, -23.28* |
| 510.0 | A | 22, 8.71 | 76, -22.11 |
| 514.6 | A | 17, 7.08* | 80, -23.01* |
| 521.0 | A | 14, 10.88* | 84, -23.43* |
| 524.4 | A | 8, 4.07* | 90, -25.43* |
| 528.6 | A | 54, 21.15* | 45, -12.74 |
| 533.4 | A | 15, 4.06 | 83, -26.72 |
| 536.9 | A | 19, 4.48 | 78, -26.33 |
| 541.4 | A | 45, 18.95* | 55, -15.62 |
| 545.0 | A | 46, 12.98* | 52, -20.06* |
| 550.6 | A | 26, 16.23* | 72, -19.04* |
| 554.9 | A | 12, 6.60* | 87, -27.44* |
| 557.2 | A | 36, 19.43* | 63, -16.72* |
| 580.4 | A | 10, 6.04 | 88, -28.20 |
| 588.9 | A | 15, 9.49 | 83, -26.32 |
| 599.2 | A | 20, 5.53* | 79, -29.17* |
| 606.9 | A | 13, 16.41* | 85, -25.16* |
| 616.8 | A | 6, 1.10* | 92, -31.34* |
| 637.0 | A | 9, 3.76 | 89, -32.77 |
| 646.4 | A | 60, 32.73 | 40, -11.95 |
| 692.3 | A | 68, 36.36 | 32, -11.64 |
| 1436.6 | A | 0, 0.05 | 100, -82.13 |
| 1487.5 | A | 0, 0.06 | 100, -85.03 |
| 1519.5 | A | 0, 0.01 | 100, -86.90 |
| 1525.9 | A | 0, 0.01 | 100, -87.27 |
| 1540.8 | A | 0, 0.04 | 100, -88.10 |
| 1598.4 | A | 0, 0.00 | 100, -91.42 |

For a small change of mass, or a mode that the element dominates, and unless the mode mixes with a near one of its own symmetry, a shift is close to ω[√(1 − s(1 − m/m′)) − 1], where m and m′ are the two masses and s is the element's share of the kinetic energy. That is exact for a diatomic molecule, and for any mode to first order in the change of mass. For the mode at 1598 cm⁻¹ (A) with ¹⁸O that is 1598.4 × [√(1 − 1.000 × 0.1111) − 1] = -91.42 cm⁻¹, against -91.42 from the whole matrix. The shifts are harmonic, and leave out the change of volume and the disorder of a mixture of isotopes.

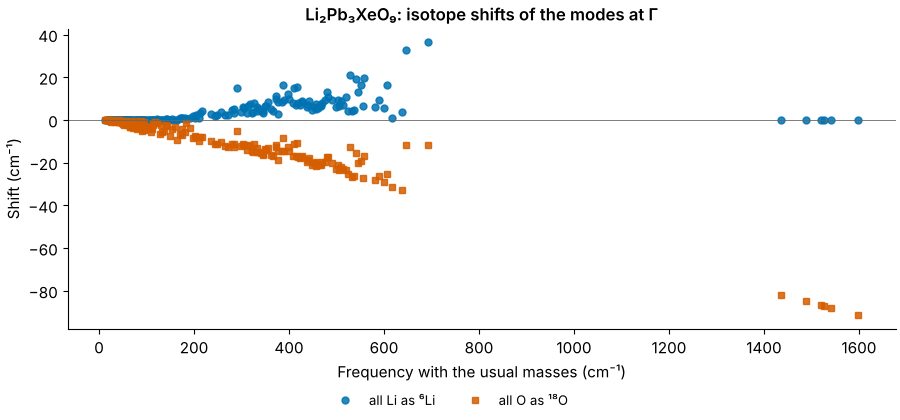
How far each real mode at Γ of polymorph S74 of Li2Pb3XeO9 moves when all atoms of one element are given another isotope's mass.
